# Piezoelectricity, polarisation and second harmonics: ZnSb12O19, polymorph S1

The nominal charges in ZnSb12O19 are Zn +2, Sb +3 and O -2.

## Strained cells

The point group 1 has no inversion centre, so a strain can polarise the crystal. The relaxed cell was strained in each of the six ways, in both senses, with the atoms held at their fractional places. Each cell gave its polarisation as a Berry phase, its stress and its forces, in r²SCAN+rVV10 in our DFT code, on a mesh of 3×3×3 k-points. Shears are engineering strains, and a positive stress is a tension. The phases are along the cell's three vectors, in cycles, and only their changes mean anything. For each cell our DFT code printed the axis, the mesh, and the electronic, ionic and total phases, and returned the stress in GPa, as xx, yy, zz, yz, xz and xy, and the forces in eV/Å:

```
strain xx +1%
b1 3×3×3 -0.22406409 336.97082455 336.74676045
b2 3×3×3 -0.47037256 327.33886967 326.86849710
b3 3×3×3 -0.04462593 321.93221074 321.88758481
stress 2.2551 0.5139 0.8288 0.0466 -0.0306 0.0724
O1 0.07939 -0.02796 -0.03874
O2 -0.01423 -0.05347 0.04069
O3 0.07168 -0.05063 -0.02871
O4 -0.00389 0.00327 0.00559
O5 0.09596 0.02056 0.08951
O6 -0.08373 0.00021 -0.01953
O7 -0.00332 -0.00166 0.01171
O8 0.15708 0.00982 0.07392
O9 0.05754 0.04258 0.02932
O10 0.00279 -0.00554 0.01248
O11 0.10046 -0.00134 0.03711
O12 -0.03313 -0.00606 0.01824
O13 -0.11798 0.15959 0.08960
O14 0.06293 0.02005 0.00025
O15 -0.23724 -0.03662 0.03061
O16 0.02283 -0.01613 0.00687
O17 -0.06798 0.02594 0.03572
O18 -0.09626 0.04139 -0.05820
O19 -0.10909 -0.07244 -0.10210
O20 -0.10936 0.02631 0.00500
O21 0.03513 -0.00443 0.05784
O22 0.11603 0.10302 0.01477
O23 -0.00589 0.01116 -0.00104
O24 0.16034 -0.00488 0.03413
O25 0.08353 0.02114 0.07552
O26 0.03618 -0.03339 0.03562
O27 0.14724 0.07714 0.07509
O28 0.03628 -0.03821 -0.00864
O29 -0.06269 0.01145 -0.01702
O30 -0.14762 -0.03409 0.02457
O31 0.10721 -0.02356 -0.01266
O32 -0.10205 0.01284 0.05298
O33 0.10534 -0.00736 -0.03640
O34 -0.05876 0.02403 0.03669
O35 0.03000 -0.01223 -0.01782
O36 0.13891 0.02488 -0.01030
O37 -0.04719 0.01035 -0.03641
O38 0.04788 -0.04217 -0.00657
Zn1 -0.07682 0.11245 0.03695
Zn2 0.13632 0.02088 0.02207
Sb1 -0.20061 -0.03814 -0.02843
Sb2 0.29993 -0.02862 -0.04963
Sb3 0.20460 -0.05212 -0.18946
Sb4 -0.10238 0.10349 0.11444
Sb5 0.10481 0.06737 -0.14086
Sb6 0.09637 -0.02626 -0.17832
Sb7 0.04294 -0.07612 -0.14633
Sb8 -0.31363 -0.03212 -0.01480
Sb9 0.10999 0.02396 0.11269
Sb10 -0.09436 -0.17529 0.11394
Sb11 -0.10203 0.07295 0.11330
Sb12 0.31238 0.07821 0.01245
Sb13 -0.30431 -0.02987 0.01307
Sb14 0.21945 -0.12883 -0.09542
Sb15 0.08086 -0.00655 -0.20179
Sb16 -0.12859 0.10972 0.15767
Sb17 -0.30329 -0.02861 -0.09319
Sb18 -0.20319 -0.04156 0.13613
Sb19 0.13382 -0.02371 -0.18928
Sb20 0.10237 -0.10297 -0.14146
Sb21 -0.33559 -0.06152 -0.01980
Sb22 0.22814 0.07331 -0.10483
Sb23 -0.07421 -0.03816 0.17646
Sb24 -0.22732 0.05456 0.08473

strain xx -1%
b1 3×3×3 -0.23128070 336.97082455 336.73954384
b2 3×3×3 -0.46770362 327.33886967 326.87116605
b3 3×3×3 -0.04163760 321.93221074 321.89057314
stress -2.4413 -0.5593 -0.8966 -0.0491 0.0293 -0.0798
O1 -0.07097 0.03168 0.04509
O2 0.00751 0.06026 -0.04972
O3 -0.07765 0.05493 0.03474
O4 0.00922 -0.00436 -0.01057
O5 -0.12509 -0.02288 -0.09471
O6 0.09240 0.00221 0.02662
O7 0.00470 0.00179 -0.01332
O8 -0.18960 -0.01275 -0.08077
O9 -0.05828 -0.03970 -0.03721
O10 -0.01023 0.00489 -0.01419
O11 -0.10384 0.00047 -0.04193
O12 0.03275 0.00626 -0.01961
O13 0.13111 -0.17492 -0.10851
O14 -0.06264 -0.02372 0.00047
O15 0.25337 0.03832 -0.03738
O16 -0.02562 0.01749 -0.00862
O17 0.07567 -0.02655 -0.02924
O18 0.09749 -0.04587 0.05815
O19 0.12180 0.08082 0.11084
O20 0.10797 -0.02773 -0.01092
O21 -0.03849 0.00390 -0.05931
O22 -0.12717 -0.11478 -0.02270
O23 0.00540 -0.01089 -0.00138
O24 -0.19472 0.00719 -0.03154
O25 -0.08244 -0.01654 -0.07690
O26 -0.03846 0.03516 -0.03515
O27 -0.17479 -0.08729 -0.08415
O28 -0.03514 0.04448 0.00833
O29 0.05951 -0.01615 0.01942
O30 0.15456 0.03693 -0.03053
O31 -0.10321 0.02628 0.02469
O32 0.10872 -0.01703 -0.05998
O33 -0.11067 0.00976 0.04258
O34 0.06350 -0.02750 -0.03826
O35 -0.03041 0.01379 0.01830
O36 -0.14372 -0.02694 0.01417
O37 0.04761 -0.01142 0.04064
O38 -0.03832 0.04462 0.01207
Zn1 0.09133 -0.12569 -0.04005
Zn2 -0.15674 -0.02104 -0.02309
Sb1 0.22107 0.04348 0.03465
Sb2 -0.31320 0.02290 0.04359
Sb3 -0.22335 0.06060 0.20885
Sb4 0.10923 -0.10813 -0.11747
Sb5 -0.11226 -0.07200 0.15067
Sb6 -0.09709 0.02920 0.18991
Sb7 -0.04950 0.08114 0.15149
Sb8 0.35311 0.03298 0.01872
Sb9 -0.12554 -0.02206 -0.11768
Sb10 0.09993 0.18340 -0.11357
Sb11 0.10622 -0.07443 -0.11692
Sb12 -0.33083 -0.08596 -0.01394
Sb13 0.33734 0.02543 -0.01994
Sb14 -0.22530 0.13379 0.09806
Sb15 -0.09101 0.00758 0.21128
Sb16 0.14267 -0.11583 -0.16378
Sb17 0.32178 0.03564 0.10617
Sb18 0.22349 0.04298 -0.14275
Sb19 -0.13990 0.02516 0.19938
Sb20 -0.11409 0.11116 0.14459
Sb21 0.37401 0.06801 0.02446
Sb22 -0.25310 -0.07680 0.10443
Sb23 0.08280 0.04059 -0.18748
Sb24 0.23710 -0.05629 -0.08904

strain yy +1%
b1 3×3×3 -0.22679084 336.97082455 336.74403370
b2 3×3×3 -0.46447691 327.33886967 326.87439275
b3 3×3×3 -0.04405899 321.93221074 321.88815176
stress 0.5100 2.3432 0.6296 -0.0359 0.1387 0.0039
O1 0.01115 -0.01512 0.03296
O2 0.00070 -0.02533 -0.00053
O3 -0.02743 -0.05258 -0.02303
O4 -0.01572 0.09429 0.03504
O5 0.00032 0.01717 0.00123
O6 0.00397 0.19395 -0.02948
O7 -0.00228 0.10303 0.06804
O8 0.00085 0.01529 0.01526
O9 0.05364 0.03034 0.00972
O10 -0.02188 0.01416 -0.07793
O11 0.06784 0.15985 0.02835
O12 -0.03571 -0.11316 0.04837
O13 0.01059 0.08735 0.02933
O14 -0.02916 0.13811 0.02911
O15 -0.00039 -0.01492 -0.00866
O16 0.04035 -0.16847 -0.01267
O17 0.02464 0.01284 0.01611
O18 -0.04631 -0.10982 -0.05433
O19 -0.06276 -0.05715 -0.03134
O20 -0.02110 0.00943 0.01177
O21 -0.06308 -0.19623 0.06133
O22 0.05097 0.05456 0.01445
O23 -0.02799 0.10505 0.17053
O24 -0.00053 0.01609 0.01250
O25 0.03311 0.07077 0.03562
O26 0.03657 0.10905 0.03176
O27 0.01082 0.07504 0.04685
O28 0.00615 -0.15306 -0.02518
O29 -0.01787 0.02899 -0.00521
O30 -0.00203 -0.05647 0.01456
O31 0.01904 -0.01374 0.01199
O32 -0.00462 0.01720 0.00427
O33 0.01580 0.01804 0.02829
O34 -0.08523 0.18111 0.06648
O35 0.09774 -0.15946 -0.14219
O36 -0.01613 0.05230 -0.01015
O37 0.00475 -0.00656 -0.06295
O38 0.00381 -0.04171 0.01178
Zn1 0.03769 -0.06586 -0.01135
Zn2 -0.04543 -0.06583 0.05892
Sb1 0.00740 -0.33469 -0.00233
Sb2 0.17758 -0.17331 0.10694
Sb3 -0.00479 0.11682 -0.18952
Sb4 0.00931 0.35430 -0.02728
Sb5 -0.05847 0.38218 0.07908
Sb6 -0.03280 -0.29157 -0.03559
Sb7 -0.04670 -0.30373 -0.02492
Sb8 -0.00421 0.13549 -0.17501
Sb9 -0.01139 0.34993 0.02392
Sb10 0.05890 -0.16574 0.14612
Sb11 -0.06498 0.28722 -0.03029
Sb12 0.17744 -0.25075 0.00541
Sb13 -0.04551 -0.35114 -0.02727
Sb14 0.06103 -0.30507 0.06989
Sb15 -0.08796 0.13077 -0.18744
Sb16 0.11771 0.30193 0.01913
Sb17 -0.12366 0.23286 -0.03553
Sb18 0.02283 -0.37709 -0.06718
Sb19 -0.03664 0.06943 -0.12357
Sb20 -0.09407 -0.31176 -0.04960
Sb21 0.01744 -0.18124 -0.11187
Sb22 -0.03450 0.27655 0.04503
Sb23 0.04306 -0.12824 0.15155
Sb24 -0.05190 0.24833 0.04069

strain yy -1%
b1 3×3×3 -0.22843926 336.97082455 336.74238529
b2 3×3×3 -0.47371242 327.33886967 326.86515725
b3 3×3×3 -0.04221987 321.93221074 321.88999087
stress -0.5634 -2.5573 -0.6780 0.0331 -0.1532 -0.0067
O1 -0.01107 0.01591 -0.03095
O2 -0.00080 0.02626 -0.00385
O3 0.02796 0.05577 0.02361
O4 0.02293 -0.10935 -0.04370
O5 -0.00471 -0.01736 -0.00323
O6 -0.01288 -0.21880 0.03063
O7 0.00463 -0.12580 -0.07868
O8 -0.00379 -0.01558 -0.01736
O9 -0.06398 -0.04039 -0.01818
O10 0.02722 -0.01073 0.09226
O11 -0.07592 -0.19094 -0.03282
O12 0.04210 0.12907 -0.05104
O13 -0.01542 -0.08952 -0.03613
O14 0.03571 -0.16255 -0.03511
O15 0.00138 0.01337 0.01041
O16 -0.04897 0.19098 0.01661
O17 -0.02038 -0.00865 -0.01171
O18 0.05203 0.13377 0.05902
O19 0.06380 0.05753 0.03383
O20 0.02048 -0.00962 -0.01089
O21 0.07410 0.21709 -0.06214
O22 -0.05041 -0.05656 -0.01587
O23 0.03090 -0.12045 -0.19353
O24 -0.00290 -0.01556 -0.01191
O25 -0.04038 -0.08074 -0.04083
O26 -0.04408 -0.13172 -0.03714
O27 -0.01158 -0.07783 -0.04952
O28 -0.00652 0.15856 0.02594
O29 0.02240 -0.01937 0.01099
O30 0.00541 0.05627 -0.01346
O31 -0.01611 0.01402 -0.00730
O32 0.00407 -0.01693 -0.00085
O33 -0.01629 -0.02065 -0.03053
O34 0.09829 -0.20447 -0.07404
O35 -0.11150 0.17713 0.16129
O36 0.01466 -0.05199 0.00850
O37 -0.00459 0.00928 0.07906
O38 -0.00552 0.04113 -0.00815
Zn1 -0.03896 0.07894 0.01235
Zn2 0.04946 0.07832 -0.07023
Sb1 -0.01333 0.37378 0.00963
Sb2 -0.18608 0.18696 -0.11767
Sb3 0.00994 -0.12617 0.20541
Sb4 -0.01493 -0.37743 0.02872
Sb5 0.07008 -0.41453 -0.08968
Sb6 0.03958 0.32473 0.03880
Sb7 0.04980 0.33111 0.02309
Sb8 0.00751 -0.15034 0.19310
Sb9 0.00781 -0.38630 -0.02658
Sb10 -0.06438 0.17325 -0.14573
Sb11 0.06184 -0.31131 0.02988
Sb12 -0.19004 0.27834 -0.00434
Sb13 0.04718 0.38625 0.02621
Sb14 -0.05488 0.32922 -0.07164
Sb15 0.09676 -0.14276 0.19435
Sb16 -0.13099 -0.32498 -0.02319
Sb17 0.13049 -0.25721 0.03894
Sb18 -0.02195 0.41208 0.07435
Sb19 0.03862 -0.08004 0.13087
Sb20 0.10762 0.34182 0.04939
Sb21 -0.01858 0.20067 0.12335
Sb22 0.03271 -0.29825 -0.05617
Sb23 -0.04920 0.14205 -0.15903
Sb24 0.05366 -0.26881 -0.04737

strain zz +1%
b1 3×3×3 -0.23119185 336.97082455 336.73963269
b2 3×3×3 -0.47190697 327.33886967 326.86696270
b3 3×3×3 -0.04039498 321.93221074 321.89181576
stress 0.8257 0.6282 1.9952 -0.0961 -0.0698 -0.0573
O1 0.02472 0.00134 -0.05150
O2 -0.07974 -0.00029 0.05934
O3 0.06792 -0.03912 0.16454
O4 0.00920 -0.08805 0.17301
O5 -0.09331 0.01875 0.19340
O6 -0.04651 -0.00646 -0.02742
O7 0.01340 -0.05392 0.07330
O8 -0.04587 -0.02138 0.15578
O9 0.07205 -0.02787 0.03374
O10 -0.02091 0.01331 -0.05237
O11 0.06730 -0.02430 0.05658
O12 0.01429 0.04396 0.08333
O13 -0.03476 0.04886 0.04530
O14 0.05686 -0.03148 -0.06202
O15 -0.07696 -0.00852 -0.15664
O16 -0.00351 0.02990 -0.13165
O17 -0.01024 0.01246 0.23138
O18 -0.01102 0.03208 -0.03629
O19 0.06481 0.03634 -0.18565
O20 0.00350 -0.01137 0.12216
O21 0.03768 0.02256 0.07438
O22 0.03123 0.01897 -0.01027
O23 0.00448 -0.04123 0.11543
O24 -0.05524 0.03578 0.17762
O25 0.03594 -0.03302 0.06369
O26 0.00239 -0.01955 0.02525
O27 -0.06827 0.05272 0.11301
O28 0.07270 -0.03803 0.03053
O29 -0.05017 0.02658 -0.04643
O30 0.00582 -0.07963 0.12772
O31 -0.00731 0.00646 -0.12185
O32 -0.04536 0.02998 0.05148
O33 0.04070 0.01607 0.05871
O34 -0.03103 -0.01826 0.16093
O35 0.01046 -0.02576 -0.05561
O36 0.03146 0.06269 0.04866
O37 -0.01797 0.00025 -0.06651
O38 0.09265 0.00201 -0.11588
Zn1 0.07680 -0.02012 -0.06545
Zn2 0.00659 0.05035 -0.01015
Sb1 -0.04082 -0.01365 -0.22261
Sb2 0.18413 -0.08263 -0.11640
Sb3 -0.00793 -0.00140 -0.23772
Sb4 -0.09811 0.07352 0.24708
Sb5 0.00642 0.11871 -0.36880
Sb6 0.07228 -0.04795 -0.20298
Sb7 0.07485 -0.04404 -0.25800
Sb8 -0.05813 -0.01983 -0.25766
Sb9 0.02132 -0.00850 0.31757
Sb10 -0.03309 -0.01382 0.26209
Sb11 -0.17775 0.04246 0.25783
Sb12 0.06806 -0.13283 0.16773
Sb13 -0.09703 -0.04928 -0.18835
Sb14 0.19918 -0.06765 -0.12602
Sb15 0.05280 0.02167 -0.26266
Sb16 -0.09541 0.04820 0.22760
Sb17 -0.12657 0.12477 -0.05889
Sb18 -0.13268 -0.07782 0.13141
Sb19 0.06478 0.03595 -0.24182
Sb20 0.10361 -0.04252 -0.25065
Sb21 -0.00837 0.03404 -0.31575
Sb22 0.11994 0.13210 -0.10374
Sb23 -0.06854 -0.04889 0.22305
Sb24 -0.16771 0.04631 0.13419

strain zz -1%
b1 3×3×3 -0.22413433 336.97082455 336.74669021
b2 3×3×3 -0.46631510 327.33886967 326.87255456
b3 3×3×3 -0.04575415 321.93221074 321.88645659
stress -0.8997 -0.6793 -2.1502 0.1102 0.0744 0.0641
O1 -0.03405 0.00085 0.05708
O2 0.08915 0.00230 -0.06677
O3 -0.07864 0.04468 -0.18672
O4 -0.00654 0.09897 -0.19252
O5 0.10101 -0.02184 -0.20870
O6 0.04772 0.00579 0.03060
O7 -0.01429 0.05814 -0.07618
O8 0.05121 0.02279 -0.16501
O9 -0.07581 0.03080 -0.04016
O10 0.01861 -0.01537 0.05444
O11 -0.06928 0.02366 -0.05870
O12 -0.01938 -0.04839 -0.09050
O13 0.03425 -0.05098 -0.05061
O14 -0.06444 0.03649 0.07191
O15 0.08638 0.00643 0.18394
O16 0.00472 -0.03693 0.13823
O17 0.00626 -0.01710 -0.25344
O18 0.00998 -0.03461 0.03310
O19 -0.07418 -0.04113 0.19675
O20 0.00251 0.01140 -0.12209
O21 -0.04144 -0.02482 -0.07646
O22 -0.02616 -0.02272 0.01483
O23 -0.00515 0.04506 -0.11944
O24 0.06180 -0.03944 -0.19110
O25 -0.03707 0.04166 -0.06452
O26 -0.00538 0.02109 -0.02282
O27 0.07220 -0.05684 -0.11509
O28 -0.07231 0.04245 -0.02812
O29 0.05027 -0.03230 0.04974
O30 0.00132 0.08292 -0.13013
O31 0.00409 -0.00537 0.12738
O32 0.05132 -0.03054 -0.04926
O33 -0.04643 -0.02245 -0.06635
O34 0.03721 0.02187 -0.17509
O35 -0.01169 0.02783 0.05587
O36 -0.04207 -0.06453 -0.06837
O37 0.01954 -0.00123 0.06687
O38 -0.10557 -0.00146 0.12381
Zn1 -0.08176 0.01940 0.07919
Zn2 -0.00396 -0.05557 0.01296
Sb1 0.04234 0.01738 0.25450
Sb2 -0.19753 0.08662 0.12481
Sb3 0.01447 0.00389 0.24997
Sb4 0.10594 -0.07498 -0.26499
Sb5 0.00473 -0.12598 0.39636
Sb6 -0.07601 0.05023 0.21457
Sb7 -0.08510 0.04359 0.27448
Sb8 0.06318 0.02342 0.27191
Sb9 -0.02770 0.00998 -0.34818
Sb10 0.03917 0.00848 -0.27363
Sb11 0.18662 -0.04085 -0.27563
Sb12 -0.06952 0.14727 -0.18082
Sb13 0.10611 0.05219 0.21114
Sb14 -0.21284 0.07361 0.13747
Sb15 -0.05236 -0.01896 0.26802
Sb16 0.09748 -0.04673 -0.24944
Sb17 0.12783 -0.13611 0.06596
Sb18 0.13818 0.08540 -0.14640
Sb19 -0.06484 -0.03819 0.24896
Sb20 -0.10440 0.04383 0.26782
Sb21 0.01005 -0.04513 0.33889
Sb22 -0.12837 -0.14326 0.11181
Sb23 0.06965 0.04819 -0.22980
Sb24 0.17895 -0.04479 -0.14623

strain yz +2%
b1 3×3×3 -0.22754639 336.97082455 336.74327816
b2 3×3×3 -0.45924182 327.33886967 326.87962785
b3 3×3×3 -0.04629602 321.93221074 321.88591473
stress 0.0699 -0.1153 -0.2435 1.2116 -0.0813 0.2219
O1 -0.02324 0.00184 -0.02665
O2 0.03435 -0.02795 -0.00414
O3 -0.08188 -0.04283 -0.09489
O4 -0.00563 0.13719 -0.15477
O5 0.01324 0.04333 0.01760
O6 -0.05355 -0.05269 0.01590
O7 -0.03550 0.15368 -0.09269
O8 -0.01451 0.04694 -0.05048
O9 0.00411 0.10481 -0.03138
O10 -0.00089 -0.19408 0.01441
O11 -0.01439 0.05623 0.00446
O12 0.00878 0.09903 0.03894
O13 0.00006 0.08342 0.06558
O14 -0.01494 0.04591 -0.06560
O15 0.01914 -0.03720 0.01770
O16 0.04460 -0.11144 0.00990
O17 -0.03642 0.02517 0.01846
O18 0.08765 -0.11992 0.02806
O19 -0.10762 -0.12268 0.07900
O20 -0.01731 -0.01487 -0.00907
O21 0.04209 0.09092 0.03691
O22 0.04569 0.00409 0.08112
O23 -0.00624 0.34893 -0.03907
O24 0.01932 0.03795 0.05380
O25 -0.02369 0.13887 -0.06247
O26 -0.05969 0.10321 -0.02832
O27 -0.09525 0.10420 0.09846
O28 -0.07062 0.02783 -0.08174
O29 0.04067 -0.09695 0.05492
O30 -0.01316 0.02687 -0.10286
O31 0.01608 -0.00410 0.00831
O32 0.01954 0.02532 0.03460
O33 0.01774 0.04253 0.05190
O34 -0.03218 0.14949 0.05749
O35 0.00889 -0.32853 -0.05800
O36 0.00814 -0.03805 0.08674
O37 0.09697 -0.17269 -0.03962
O38 -0.01518 -0.00667 0.01286
Zn1 0.05004 0.02986 0.01424
Zn2 0.01467 0.15210 0.04967
Sb1 -0.01717 -0.00731 0.00131
Sb2 0.05888 0.12487 -0.12476
Sb3 0.01229 -0.32897 0.01993
Sb4 0.07815 -0.00797 0.08168
Sb5 -0.06861 0.12849 0.22425
Sb6 -0.01813 -0.05126 -0.04325
Sb7 0.01362 -0.01006 -0.02687
Sb8 0.00729 -0.41120 -0.06092
Sb9 0.02873 0.07420 -0.00396
Sb10 -0.15251 0.19049 0.01223
Sb11 0.07394 0.04083 0.02144
Sb12 0.00608 0.12672 -0.20825
Sb13 -0.05296 -0.03176 -0.06914
Sb14 -0.05487 -0.00894 -0.11874
Sb15 0.07179 -0.29990 -0.00072
Sb16 0.07168 0.08718 0.06620
Sb17 -0.00507 -0.11259 0.12992
Sb18 0.04166 -0.04078 -0.20589
Sb19 0.13148 -0.22706 0.00757
Sb20 -0.02859 -0.05952 -0.07013
Sb21 -0.02811 -0.28964 0.11814
Sb22 -0.06558 0.07900 0.20915
Sb23 -0.11898 0.19516 0.03127
Sb24 0.14508 0.13096 0.00033

strain yz -2%
b1 3×3×3 -0.22772090 336.97082455 336.74310365
b2 3×3×3 -0.47853383 327.33886967 326.86033583
b3 3×3×3 -0.03982301 321.93221074 321.89238773
stress -0.1213 0.0238 0.1687 -1.1954 0.0677 -0.2126
O1 0.02156 0.00178 0.02886
O2 -0.03421 0.02587 -0.00179
O3 0.08656 0.04428 0.09530
O4 0.01231 -0.13248 0.12933
O5 -0.01764 -0.04491 -0.02263
O6 0.05772 0.04900 -0.00853
O7 0.02987 -0.13158 0.07692
O8 0.00888 -0.04634 0.04764
O9 -0.01073 -0.10005 0.02292
O10 0.00964 0.19192 0.00216
O11 0.00885 -0.05815 -0.01110
O12 -0.01672 -0.10247 -0.05104
O13 -0.00188 -0.08525 -0.07462
O14 0.01384 -0.04937 0.06453
O15 -0.01585 0.03275 -0.01640
O16 -0.04960 0.11564 0.00494
O17 0.03732 -0.02192 -0.01500
O18 -0.08100 0.10954 -0.02890
O19 0.10564 0.12062 -0.07226
O20 0.01668 0.01136 0.01093
O21 -0.04949 -0.09363 -0.04553
O22 -0.04435 -0.00572 -0.07807
O23 0.00917 -0.33736 0.01432
O24 -0.02222 -0.03594 -0.05795
O25 0.01605 -0.12489 0.05461
O26 0.05105 -0.08984 0.02544
O27 0.09864 -0.10826 -0.10547
O28 0.06910 -0.02157 0.07934
O29 -0.03706 0.08939 -0.04957
O30 0.01782 -0.03056 0.09991
O31 -0.01371 0.00825 -0.00510
O32 -0.01927 -0.02013 -0.02549
O33 -0.02195 -0.05523 -0.07031
O34 0.04139 -0.15032 -0.07335
O35 -0.01730 0.33463 0.06746
O36 -0.01241 0.04234 -0.08367
O37 -0.09487 0.17902 0.05266
O38 0.01483 0.00763 -0.01330
Zn1 -0.05379 -0.02885 -0.01473
Zn2 -0.00935 -0.15672 -0.06098
Sb1 0.01535 0.01294 0.00670
Sb2 -0.07284 -0.11293 0.11410
Sb3 0.00190 0.31237 0.01049
Sb4 -0.07151 0.00171 -0.07591
Sb5 0.07572 -0.14049 -0.22704
Sb6 0.02177 0.05715 0.04735
Sb7 -0.01864 0.01549 0.02308
Sb8 -0.00281 0.40102 0.10781
Sb9 -0.03124 -0.07520 0.00579
Sb10 0.14663 -0.18647 -0.01729
Sb11 -0.07175 -0.05010 -0.02210
Sb12 -0.00893 -0.10818 0.19485
Sb13 0.05815 0.02950 0.07228
Sb14 0.04883 0.02023 0.11132
Sb15 -0.05647 0.29004 0.01426
Sb16 -0.07109 -0.08621 -0.06832
Sb17 0.00366 0.09309 -0.10981
Sb18 -0.03924 0.05572 0.20294
Sb19 -0.12494 0.21263 0.01159
Sb20 0.03082 0.06327 0.06666
Sb21 0.02516 0.29090 -0.09152
Sb22 0.06296 -0.09877 -0.21112
Sb23 0.11435 -0.18506 -0.04848
Sb24 -0.13939 -0.14509 -0.00904

strain xz +2%
b1 3×3×3 -0.21818797 336.97082455 336.75263658
b2 3×3×3 -0.46659448 327.33886967 326.87227519
b3 3×3×3 -0.04477146 321.93221074 321.88743928
stress -0.1322 0.2647 -0.2114 -0.0765 1.5419 0.0597
O1 0.00465 0.00429 0.18152
O2 0.12691 0.00523 -0.17711
O3 0.03268 -0.05590 0.11778
O4 0.00172 0.01697 -0.02589
O5 0.13459 -0.01905 -0.22284
O6 -0.07174 -0.03450 -0.08023
O7 0.00531 -0.02372 0.02014
O8 0.20819 0.02109 -0.14666
O9 0.11324 0.00756 0.07075
O10 -0.02654 -0.00496 -0.03732
O11 0.14838 -0.07758 0.10254
O12 0.04781 0.06159 0.06695
O13 0.23772 -0.02304 -0.10293
O14 -0.05327 -0.04930 0.13619
O15 0.00362 0.03674 -0.19383
O16 -0.00762 0.01514 0.03756
O17 0.04531 -0.00611 0.02321
O18 -0.11258 0.06104 -0.04980
O19 -0.25984 -0.11630 0.15759
O20 0.16091 -0.01501 -0.13080
O21 0.11847 0.06695 0.07854
O22 0.03298 0.06042 0.02712
O23 0.04940 -0.02014 -0.02352
O24 0.08359 -0.01200 -0.15239
O25 0.11221 -0.00172 0.09314
O26 0.03781 -0.01974 0.04247
O27 0.23751 -0.07579 -0.11787
O28 0.03299 -0.05815 0.04866
O29 -0.08025 0.03120 -0.07186
O30 0.15581 0.00816 -0.12016
O31 -0.13488 -0.00673 0.11222
O32 0.20066 -0.00182 -0.14562
O33 -0.12774 0.01661 0.10343
O34 0.02973 0.02536 -0.11799
O35 -0.02942 0.01678 0.03610
O36 -0.04816 -0.00032 0.16421
O37 -0.10056 0.04610 -0.02280
O38 -0.14872 -0.05097 0.27640
Zn1 0.04740 0.08756 0.14323
Zn2 0.00391 0.03657 -0.05068
Sb1 0.07493 -0.00042 -0.11754
Sb2 -0.05768 -0.00759 0.44021
Sb3 -0.40947 -0.00422 -0.04869
Sb4 0.06302 0.15152 -0.21630
Sb5 -0.25615 -0.08475 0.02049
Sb6 -0.32882 -0.08601 0.12896
Sb7 -0.20193 -0.07787 0.13354
Sb8 -0.03007 0.01792 -0.03159
Sb9 0.06579 0.01306 -0.02122
Sb10 0.25940 -0.12134 0.00268
Sb11 0.13197 0.15669 -0.28895
Sb12 0.04509 0.01990 0.05746
Sb13 0.01609 -0.06330 -0.19818
Sb14 -0.14623 -0.11329 0.43288
Sb15 -0.41191 0.00859 0.05043
Sb16 0.11970 0.03653 -0.04584
Sb17 -0.10540 -0.07709 -0.13768
Sb18 0.10000 0.02615 -0.10899
Sb19 -0.33837 0.13886 0.01914
Sb20 -0.17894 -0.03054 0.04520
Sb21 -0.08116 -0.01443 0.00606
Sb22 -0.03683 -0.03817 0.13952
Sb23 0.34531 -0.06664 -0.04671
Sb24 0.14946 0.26390 -0.26427

strain xz -2%
b1 3×3×3 -0.23641046 336.97082455 336.73441408
b2 3×3×3 -0.47166339 327.33886967 326.86720627
b3 3×3×3 -0.04133145 321.93221074 321.89087929
stress -0.0114 -0.3187 0.0782 0.0725 -1.5178 -0.0601
O1 -0.02586 -0.00096 -0.16775
O2 -0.10435 -0.00196 0.15734
O3 -0.03889 0.06521 -0.12399
O4 0.00224 -0.01638 0.02244
O5 -0.12141 0.01512 0.19095
O6 0.08016 0.03698 0.08549
O7 -0.00455 0.02399 -0.02249
O8 -0.19258 -0.01876 0.12150
O9 -0.12306 -0.00253 -0.07550
O10 0.01668 0.00361 0.03248
O11 -0.15895 0.07978 -0.10612
O12 -0.05085 -0.07067 -0.08110
O13 -0.22119 0.01652 0.09215
O14 0.04752 0.05255 -0.12849
O15 0.01927 -0.03471 0.19265
O16 0.00824 -0.01615 -0.04067
O17 -0.03505 0.00277 -0.03173
O18 0.11667 -0.06799 0.04975
O19 0.24553 0.10877 -0.13343
O20 -0.14744 0.01528 0.11625
O21 -0.12432 -0.07312 -0.08880
O22 -0.04153 -0.06876 -0.02628
O23 -0.04764 0.02119 0.01845
O24 -0.07646 0.00710 0.12836
O25 -0.11601 0.01094 -0.09544
O26 -0.03956 0.02577 -0.04238
O27 -0.22291 0.06195 0.10215
O28 -0.03850 0.06930 -0.04418
O29 0.08408 -0.04362 0.07328
O30 -0.13257 -0.00084 0.10910
O31 0.12823 0.00990 -0.09268
O32 -0.17903 -0.00321 0.12758
O33 0.11045 -0.00852 -0.08543
O34 -0.02807 -0.02864 0.11428
O35 0.02807 -0.01537 -0.03690
O36 0.02917 -0.00398 -0.15704
O37 0.10410 -0.04913 0.02829
O38 0.12495 0.05013 -0.24860
Zn1 -0.05230 -0.09555 -0.14058
Zn2 -0.00648 -0.03713 0.05117
Sb1 -0.07460 0.00310 0.13843
Sb2 0.02462 0.01400 -0.42671
Sb3 0.40400 0.02106 0.07278
Sb4 -0.03900 -0.16294 0.19073
Sb5 0.24642 0.07785 0.01247
Sb6 0.32218 0.09257 -0.08984
Sb7 0.17901 0.07942 -0.10358
Sb8 0.03952 -0.02152 0.03698
Sb9 -0.06531 -0.01183 0.00465
Sb10 -0.26588 0.12050 -0.01296
Sb11 -0.10356 -0.16361 0.25444
Sb12 -0.05024 -0.01750 -0.05739
Sb13 -0.01136 0.06361 0.21067
Sb14 0.11405 0.12838 -0.41135
Sb15 0.39674 0.00168 -0.01956
Sb16 -0.09909 -0.04082 0.01206
Sb17 0.11721 0.07987 0.14019
Sb18 -0.07200 -0.01634 0.08039
Sb19 0.32929 -0.13004 0.00926
Sb20 0.16221 0.03496 -0.01549
Sb21 0.08892 0.01440 -0.00076
Sb22 -0.00018 0.02307 -0.12537
Sb23 -0.33711 0.05804 0.01598
Sb24 -0.12163 -0.26680 0.23999

strain xy +2%
b1 3×3×3 -0.22359046 336.97082455 336.74723408
b2 3×3×3 -0.46583677 327.33886967 326.87303290
b3 3×3×3 -0.04213491 321.93221074 321.89007583
stress 0.1147 -0.0338 -0.1408 0.2180 0.0522 1.0129
O1 -0.04974 -0.00343 -0.05070
O2 -0.10852 0.03310 0.05781
O3 -0.09188 -0.03669 -0.08245
O4 -0.00471 -0.02412 -0.00965
O5 -0.00384 0.00461 -0.01178
O6 -0.04702 0.05545 -0.05540
O7 0.00138 0.01670 -0.04174
O8 0.00085 0.00571 0.01057
O9 -0.02429 0.17081 -0.03211
O10 -0.02127 -0.09595 -0.03133
O11 0.03029 0.13825 0.00572
O12 -0.06731 -0.08937 0.00776
O13 0.27442 0.06753 -0.03414
O14 0.04400 -0.03803 -0.03307
O15 -0.09641 -0.03735 0.01882
O16 -0.02730 0.07935 0.03394
O17 0.02972 -0.01795 -0.00923
O18 0.10493 -0.13554 0.07516
O19 -0.12592 -0.10387 -0.10394
O20 0.03908 -0.01596 0.03758
O21 -0.04435 -0.11684 0.07609
O22 0.17388 0.08591 0.05491
O23 0.00332 -0.05997 -0.00341
O24 -0.00180 0.00414 -0.03241
O25 0.02309 0.15828 -0.03356
O26 -0.05888 0.11361 -0.05989
O27 0.19220 0.00869 -0.07161
O28 -0.13967 0.06936 -0.12002
O29 0.04991 -0.13103 0.07745
O30 -0.04981 0.00245 0.05354
O31 -0.04115 0.01968 -0.03854
O32 0.04453 -0.00220 -0.03872
O33 -0.01051 0.04079 0.04630
O34 0.06807 -0.18508 -0.04578
O35 -0.00369 0.22596 0.01217
O36 0.05098 -0.00572 -0.02525
O37 0.02992 -0.03201 0.07397
O38 -0.05257 0.01180 -0.03338
Zn1 0.21215 0.04329 0.09161
Zn2 -0.00330 -0.08811 0.07746
Sb1 -0.05658 0.00977 0.02236
Sb2 0.03891 0.28728 0.07497
Sb3 -0.07861 -0.04840 0.00132
Sb4 0.18493 0.00940 0.04731
Sb5 0.14421 -0.12715 -0.08668
Sb6 0.01461 0.00801 -0.00227
Sb7 -0.09764 -0.09300 0.00846
Sb8 -0.02231 -0.04091 -0.00643
Sb9 0.02737 0.00822 0.04522
Sb10 -0.27725 0.02233 -0.07894
Sb11 0.11796 -0.01249 0.03564
Sb12 0.10945 0.38136 0.03119
Sb13 -0.04140 -0.05559 -0.02436
Sb14 -0.12127 0.02420 -0.03666
Sb15 -0.02228 -0.22180 -0.01276
Sb16 0.19188 0.19649 -0.01685
Sb17 -0.05360 -0.24889 -0.03654
Sb18 -0.03901 -0.00085 0.01329
Sb19 -0.10820 -0.02297 0.08255
Sb20 -0.18063 -0.17285 0.01929
Sb21 -0.10390 0.04489 0.00951
Sb22 0.09126 -0.03072 -0.03727
Sb23 -0.05798 0.04950 -0.04601
Sb24 0.04128 -0.10210 0.18099

strain xy -2%
b1 3×3×3 -0.23143162 336.97082455 336.73939293
b2 3×3×3 -0.47219615 327.33886967 326.86667351
b3 3×3×3 -0.04399628 321.93221074 321.88821446
stress -0.1891 -0.0550 0.1015 -0.2163 -0.0675 -1.0182
O1 0.05270 0.00006 0.05277
O2 0.09507 -0.02631 -0.06149
O3 0.09735 0.04208 0.08805
O4 0.01036 0.02052 0.00220
O5 0.00059 -0.00151 0.00923
O6 0.05146 -0.06827 0.06304
O7 -0.00153 -0.01466 0.04046
O8 -0.00355 -0.00679 -0.01013
O9 0.01317 -0.17337 0.02466
O10 0.02377 0.09317 0.03775
O11 -0.03936 -0.14101 -0.01053
O12 0.07369 0.10027 -0.01357
O13 -0.28831 -0.08810 0.02483
O14 -0.04177 0.03449 0.03228
O15 0.09622 0.03613 -0.01907
O16 0.02299 -0.06885 -0.03010
O17 -0.01860 0.01856 0.01051
O18 -0.09337 0.11293 -0.07025
O19 0.14523 0.11388 0.11144
O20 -0.04140 0.02051 -0.03677
O21 0.04773 0.13770 -0.08384
O22 -0.18867 -0.09099 -0.05954
O23 -0.00119 0.05842 0.00063
O24 0.00014 -0.00006 0.03001
O25 -0.02827 -0.15811 0.02871
O26 0.05258 -0.09942 0.05408
O27 -0.19341 -0.01089 0.06788
O28 0.12668 -0.05829 0.11789
O29 -0.04268 0.12677 -0.07198
O30 0.05042 0.00046 -0.05753
O31 0.04561 -0.02375 0.04232
O32 -0.05063 -0.00947 0.04185
O33 0.00780 -0.03554 -0.04526
O34 -0.05845 0.16810 0.03792
O35 0.00356 -0.22296 -0.00693
O36 -0.04879 0.00390 0.02947
O37 -0.02824 0.02323 -0.06575
O38 0.05360 -0.01494 0.03338
Zn1 -0.20450 -0.04790 -0.09623
Zn2 0.00220 0.08980 -0.07995
Sb1 0.05329 -0.00692 -0.01456
Sb2 -0.05612 -0.28534 -0.09223
Sb3 0.07727 0.05520 0.01212
Sb4 -0.18194 -0.03851 -0.03860
Sb5 -0.14214 0.12322 0.08607
Sb6 -0.01232 0.00461 0.00357
Sb7 0.08855 0.11344 -0.01371
Sb8 0.02408 0.04441 0.01026
Sb9 -0.03064 -0.00776 -0.04475
Sb10 0.28421 0.00731 0.07091
Sb11 -0.11237 -0.00703 -0.03186
Sb12 -0.13798 -0.37023 -0.02987
Sb13 0.04333 0.05286 0.03116
Sb14 0.11674 -0.00016 0.02686
Sb15 0.02592 0.21514 0.02743
Sb16 -0.19536 -0.22116 0.01663
Sb17 0.06352 0.23846 0.04381
Sb18 0.04732 -0.00126 -0.01966
Sb19 0.10539 0.01288 -0.06512
Sb20 0.18230 0.19625 -0.02188
Sb21 0.11309 -0.04114 -0.00596
Sb22 -0.10152 0.02432 0.03762
Sb23 0.06791 -0.03346 0.03080
Sb24 -0.02273 0.08510 -0.18140
```

A change of one cycle is a polarisation of one electron's charge times that vector over the volume. For the strain xz the phases change by 0.01822, 0.00507, -0.00344 over 4%. Multiplying by the unstrained vectors, dividing by 1073.16 Å³ and by the strain, and taking 1 e/Å² as 16.022 C/m² gives 0.063, 0.013, -0.015 C/m² along x, y and z. Here and below a 3×6 matrix has the polarisation along x, y and z as rows and the strains xx, yy, zz, yz, xz and xy as columns. With the atoms held, and averaged over the symmetry, the piezoelectric tensor e in C/m² is:

```
 0.043   0.014  -0.042  -0.001   0.063   0.032
-0.029   0.062  -0.024   0.060   0.013   0.026
-0.025  -0.016   0.045  -0.027  -0.015   0.008
```

Real atoms don't stay put. The strain's forces on them, Λ, shift them by Φ⁻¹Λ, where Φ is the force constants, and the Born charges turn those shifts into a polarisation. The shifts, in Å for a strain of 1, are the following for one atom of each site, along x, y and z:

| Site | xx | yy | zz | yz | xz | xy |
| --- | --- | --- | --- | --- | --- | --- |
| O1 | 1.39 0.24 1.09 | 0.66 1.29 0.52 | 0.19 0.55 0.81 | 0.27 0.91 -0.18 | 0.62 -0.11 0.23 | 0.13 -0.01 -0.54 |
| O2 | 0.40 -0.01 0.95 | 0.08 -2.01 0.18 | 0.32 -0.86 0.39 | 0.41 -0.21 -0.49 | 0.29 0.46 -0.16 | -0.05 -0.29 0.64 |
| O3 | 2.57 -2.10 -1.74 | -0.36 1.24 -1.61 | 0.03 -0.60 -1.48 | 0.00 -0.49 0.27 | -0.25 -0.39 0.23 | -0.01 1.18 -0.11 |
| O4 | -2.03 0.84 -0.56 | 0.16 1.01 0.23 | 0.17 0.24 -1.04 | -0.15 -0.06 0.57 | -0.10 -0.57 -0.29 | -0.24 0.34 0.46 |
| O5 | 0.55 -0.85 -0.26 | -0.52 -1.57 -0.17 | -0.17 -0.18 0.99 | 0.37 1.13 -0.36 | -0.64 0.55 0.33 | -0.87 0.38 -0.01 |
| O6 | 1.80 -0.59 -0.11 | -0.26 -0.53 -1.13 | -0.15 -0.20 -0.96 | -0.50 0.20 1.93 | -0.03 -0.07 0.14 | -0.42 0.61 0.26 |
| O7 | -0.92 0.64 -1.16 | -0.87 -0.08 -0.21 | -0.33 0.37 -0.59 | -0.51 -0.51 0.59 | -0.86 0.40 -0.67 | -0.26 -0.24 0.08 |
| O8 | -0.33 -0.77 -0.91 | -0.18 -1.13 0.55 | 0.04 -2.75 1.05 | -1.03 1.08 -1.23 | -0.16 0.69 -0.09 | -0.68 0.45 -0.05 |
| O9 | 1.91 -0.89 0.06 | -0.04 0.54 0.56 | 1.32 -0.52 1.26 | -0.47 1.37 -0.08 | 0.67 -0.56 1.81 | -0.08 1.10 -0.09 |
| O10 | 0.16 -0.83 -0.31 | -0.24 -0.64 1.02 | 0.86 -1.00 -0.94 | -1.46 0.54 0.04 | 0.14 -0.90 -0.02 | -1.22 0.64 0.04 |
| O11 | 1.65 -0.63 0.39 | 0.42 0.67 1.19 | -0.28 -0.70 1.96 | 0.03 0.29 -0.70 | 1.28 -1.07 0.32 | 1.11 0.43 -0.10 |
| O12 | 0.31 0.14 0.26 | 0.47 0.14 1.62 | -0.20 -0.07 1.47 | 0.51 -0.23 -1.31 | 0.84 0.28 -0.71 | 0.86 -0.32 0.18 |
| O13 | -1.23 2.21 0.41 | 0.63 3.13 -0.27 | 0.23 1.55 1.57 | 0.42 0.24 0.87 | 0.64 1.17 -1.06 | 1.35 0.29 -0.38 |
| O14 | 2.37 1.11 0.80 | 0.07 1.80 -0.37 | 1.18 1.66 0.33 | -0.56 -0.39 0.93 | 0.26 -0.85 0.85 | 0.29 0.27 0.00 |
| O15 | -0.32 -1.54 0.73 | -0.30 2.43 -0.76 | -0.44 -0.04 -1.08 | 0.13 0.23 0.17 | -0.68 -1.18 -0.45 | 0.13 -0.08 -0.52 |
| O16 | 1.10 1.18 0.48 | -0.05 -1.07 -0.53 | -0.17 -0.16 -1.10 | -0.10 -0.19 -0.48 | 0.36 -0.11 0.50 | 0.41 0.22 0.03 |
| O17 | -0.68 -0.66 0.05 | -0.34 -1.95 0.37 | -1.04 0.26 1.37 | -0.31 -0.74 -0.13 | -0.62 -0.36 -0.53 | -0.67 -0.87 0.44 |
| O18 | -1.99 -1.30 1.61 | 0.18 1.67 -0.02 | -0.17 0.28 1.81 | 0.61 1.23 -0.27 | 0.16 -0.76 0.30 | 1.12 0.68 -0.32 |
| O19 | 0.06 -0.13 -0.71 | 0.30 -1.97 -0.10 | -0.78 -0.26 -1.44 | 0.11 -0.64 -0.73 | -0.02 -0.48 -0.45 | 0.68 -0.98 -0.56 |
| O20 | -1.44 0.43 0.08 | -0.36 -2.15 -0.54 | -0.22 -0.62 0.84 | 0.31 -1.40 -0.46 | 0.32 -0.06 -0.46 | 0.15 -0.92 0.26 |
| O21 | -1.01 0.66 1.05 | 0.06 -0.85 1.27 | -0.14 -0.69 0.48 | 0.82 -0.61 -0.29 | 1.63 0.10 -0.22 | -0.07 -0.65 0.57 |
| O22 | -2.90 2.68 -0.01 | 0.34 -0.04 -0.12 | -0.40 -0.09 0.14 | 0.58 -0.28 0.52 | -1.27 1.10 -0.39 | 0.54 0.08 0.65 |
| O23 | -2.26 0.65 0.49 | -0.97 -1.38 0.75 | -1.35 -1.08 2.44 | 1.27 -0.04 0.33 | 0.50 0.44 -0.96 | 0.44 -0.83 0.70 |
| O24 | 1.40 -1.47 0.71 | 0.23 -3.12 0.96 | -0.13 -0.23 0.87 | 1.56 1.31 0.60 | -0.69 0.81 0.47 | -0.68 0.81 0.44 |
| O25 | 1.80 -1.01 -0.51 | -0.45 0.29 -0.79 | 0.85 0.13 -0.84 | -0.27 0.57 -0.07 | -0.29 0.05 0.35 | -0.47 0.40 -0.13 |
| O26 | 1.02 -0.23 -0.31 | -0.03 -1.34 -0.11 | 0.22 0.03 -0.57 | -1.04 -1.25 0.76 | -0.55 0.34 0.26 | -1.78 -1.04 0.96 |
| O27 | 0.79 -1.01 -0.67 | 0.07 0.95 0.05 | 0.94 1.20 -0.05 | -0.99 -0.28 0.48 | -0.22 -0.59 -0.04 | -0.16 -0.12 0.18 |
| O28 | -0.78 0.10 -0.81 | -0.83 -2.09 1.05 | 0.94 -0.67 0.44 | -1.27 0.68 -0.85 | -0.39 0.11 0.40 | -2.18 -0.03 -0.17 |
| O29 | 1.30 -0.99 -0.43 | -0.13 1.35 0.19 | 1.10 -0.06 -0.26 | -0.69 0.67 0.12 | 0.07 0.07 0.48 | -0.13 0.32 0.00 |
| O30 | -0.31 0.87 1.03 | -0.16 0.76 -0.24 | 0.43 -0.38 1.15 | 0.00 0.45 -0.14 | 1.17 0.13 0.05 | 0.65 -0.07 -0.65 |
| O31 | 0.01 0.38 0.96 | 0.06 -0.01 -0.49 | -0.52 -0.09 -0.32 | 0.49 -0.26 0.06 | 0.55 0.63 0.38 | 0.50 0.01 -0.60 |
| O32 | -0.56 0.24 -0.59 | -0.08 0.11 0.80 | -0.20 1.53 -1.14 | 0.50 -0.98 1.45 | 0.81 0.65 0.00 | -0.15 -0.45 -0.42 |
| O33 | 0.39 0.34 -0.06 | -0.29 -0.23 0.07 | 0.66 -0.79 0.82 | -1.10 0.22 -0.75 | -0.23 0.15 -0.12 | -1.45 -0.36 -0.49 |
| O34 | -2.72 0.17 -0.24 | -0.01 -0.19 -0.38 | 0.42 -1.05 1.29 | 0.30 0.14 0.17 | -1.01 0.47 -1.03 | 0.75 -1.03 0.30 |
| O35 | 0.53 0.21 -1.81 | -0.85 2.41 -2.85 | -1.72 1.46 -4.28 | -0.26 -1.44 0.09 | -0.41 -0.24 0.35 | 0.51 0.41 -0.04 |
| O36 | -0.75 0.80 -0.01 | -0.25 -0.94 -0.12 | -0.96 0.74 0.68 | 0.70 -0.61 -0.03 | -0.45 0.71 -0.36 | -0.01 -0.28 0.41 |
| O37 | -0.88 0.14 0.21 | 0.33 -0.09 0.25 | -0.49 -0.46 -0.24 | 1.04 0.63 -0.56 | 0.20 0.25 0.02 | 0.13 -0.44 -0.27 |
| O38 | 1.26 0.02 0.97 | 0.03 1.64 0.11 | 0.47 1.19 0.60 | -0.17 0.06 0.14 | 0.74 -1.47 1.25 | 0.49 0.05 -0.75 |
| Zn1 | -0.10 1.99 -0.29 | 0.52 -0.83 -0.23 | 0.83 0.44 -2.71 | 0.64 -0.02 -0.21 | -0.02 -0.40 1.06 | 1.16 0.73 0.31 |
| Zn2 | 2.92 0.10 -0.16 | -0.02 2.01 0.02 | 0.12 2.24 -0.45 | 0.05 -0.15 1.66 | 0.61 -0.02 0.62 | 0.76 -0.34 -0.38 |
| Sb1 | -1.36 0.52 0.00 | -0.84 -1.66 -0.11 | -0.73 0.28 -1.17 | 0.59 -0.59 0.03 | -0.26 0.45 -0.86 | -1.05 -0.19 0.59 |
| Sb2 | 2.88 0.68 0.46 | 0.67 -1.79 0.75 | 0.37 -1.05 -0.22 | 0.66 2.00 -0.57 | -0.06 0.02 2.03 | -0.14 2.25 0.59 |
| Sb3 | -0.53 1.32 -0.80 | 0.76 1.89 0.00 | -0.52 1.26 -0.77 | -0.54 -2.12 -0.26 | -0.39 0.47 -1.05 | 0.69 -0.39 -0.19 |
| Sb4 | 0.19 0.44 0.89 | 1.02 1.44 0.74 | -0.44 0.20 1.77 | 0.04 -0.08 -0.21 | 1.54 0.10 -0.36 | 1.45 0.02 0.28 |
| Sb5 | 0.06 -0.14 -0.60 | -0.69 3.58 -1.24 | -1.06 1.39 -2.52 | 0.29 -0.81 0.37 | -1.35 -0.56 0.07 | 0.54 0.13 -0.47 |
| Sb6 | 0.04 -0.74 -1.32 | 0.39 -1.62 1.02 | -0.44 -0.69 -0.87 | -0.79 0.22 -0.85 | -1.05 -0.92 0.02 | -0.56 0.14 -0.12 |
| Sb7 | 1.09 -1.03 0.26 | -0.31 -1.41 -0.29 | 0.51 0.29 -1.20 | 0.46 0.01 -0.24 | -1.16 0.33 -0.28 | -0.74 -0.17 0.16 |
| Sb8 | -2.27 0.27 -0.06 | -0.05 -0.81 -0.44 | -0.26 -1.89 0.05 | -0.80 -1.56 -0.49 | -0.37 0.63 -0.52 | -0.58 -1.18 -0.02 |
| Sb9 | 1.96 -1.48 0.70 | 0.23 3.43 -0.73 | 0.15 0.42 0.80 | 0.20 1.33 0.16 | 0.52 -0.65 -0.22 | 0.64 0.82 -0.61 |
| Sb10 | -0.33 -1.20 1.06 | 1.15 1.30 0.21 | 0.79 0.78 2.26 | -0.77 1.51 0.81 | 1.40 -0.37 0.64 | -0.27 0.63 -0.13 |
| Sb11 | -0.08 -0.53 0.64 | 1.07 2.44 0.94 | 0.29 -0.03 1.76 | -0.15 0.82 0.13 | 1.06 -0.04 0.59 | 0.93 0.55 -0.37 |
| Sb12 | 0.61 1.09 0.41 | 0.63 -1.63 -0.78 | -0.25 -1.33 -0.04 | 0.21 -0.08 -1.09 | -0.40 0.51 0.90 | 0.93 -0.07 -0.24 |
| Sb13 | -0.50 -0.43 -0.16 | 0.10 -3.07 0.39 | -0.57 -0.07 -0.73 | 1.06 -1.32 -0.68 | -0.75 0.28 -1.19 | -0.66 -1.15 0.40 |
| Sb14 | 1.62 -1.45 -0.18 | -0.73 -0.93 -0.39 | 1.19 -0.32 0.43 | -0.28 1.02 -0.96 | -0.43 -0.31 1.50 | -1.15 0.42 -0.03 |
| Sb15 | 0.48 -0.26 -0.69 | -0.56 -0.16 0.12 | 0.00 -0.08 -1.66 | -0.24 -1.85 0.39 | -0.42 0.71 0.07 | 0.02 -1.30 0.12 |
| Sb16 | -1.34 1.18 0.74 | 0.51 0.58 -0.13 | 0.01 -0.66 1.56 | 0.09 -0.39 -0.14 | 1.16 0.32 -0.23 | 1.42 -0.50 -0.09 |
| Sb17 | -3.33 0.05 -0.30 | -0.21 0.74 -0.22 | -0.22 -0.46 -0.38 | 0.18 -0.03 0.87 | -0.92 -0.31 -1.12 | 0.13 -0.51 0.52 |
| Sb18 | -2.14 0.76 0.05 | -0.03 -2.71 -0.02 | -0.66 -1.23 2.19 | 0.70 -0.54 -0.44 | -0.22 0.57 -1.42 | 0.20 -0.79 0.80 |
| Sb19 | 1.31 -1.14 -1.01 | 0.09 1.90 -0.62 | 0.85 0.86 -1.25 | -0.78 -0.54 0.05 | -0.78 0.42 -0.12 | -0.81 0.04 0.08 |
| Sb20 | 0.68 -0.21 0.52 | -0.48 -2.02 -0.84 | -1.22 0.24 -1.96 | 1.00 -0.21 0.14 | -0.29 0.03 0.19 | -0.48 0.28 -0.22 |
| Sb21 | -1.19 0.79 -0.48 | 0.25 0.16 -0.51 | 0.84 1.88 -1.86 | -0.91 -1.09 0.71 | -0.54 -0.64 -0.13 | -0.66 0.33 0.39 |
| Sb22 | 1.18 0.14 0.74 | -0.07 1.56 -0.03 | -0.13 0.50 -1.00 | 0.18 0.73 0.71 | 0.94 -0.32 1.02 | 0.92 -0.15 -0.90 |
| Sb23 | -0.95 0.06 0.32 | 0.04 -1.02 0.85 | 0.35 0.26 1.32 | -0.40 1.13 -0.13 | 0.52 -0.20 -0.16 | -0.78 -0.18 -0.21 |
| Sb24 | -2.56 0.21 -1.88 | 0.04 0.58 0.63 | -0.32 -0.86 0.24 | -0.20 1.25 -0.72 | -0.70 0.11 -1.75 | -0.57 0.89 -0.64 |

They add this to e, in C/m²:

```
-0.216   0.251  -0.053   0.061  -0.251   0.023
 0.083   0.033   0.186  -0.131   0.028   0.045
-0.072   0.040  -0.554   0.001  -0.180  -0.031
```

So the whole tensor is:

```
-0.173   0.264  -0.095   0.060  -0.188   0.056
 0.053   0.095   0.162  -0.070   0.041   0.071
-0.097   0.024  -0.509  -0.027  -0.195  -0.023
```

Its largest entry has a size of 0.51 ± 0.01 C/m². Worked out again, it changes by 0.002 with every frequency raised by 0.23%, as the tests moved the first frozen mode, with its noise added in quadrature.

The same shifts lower the elastic constants by ΛᵀΦ⁻¹Λ/V, from a mean of 229.0 GPa for C₁₁, C₂₂ and C₃₃ with the atoms held to 61.5. At zero field, in GPa, they are:

```
74.8  14.5  14.1   3.9   1.2   3.5
14.5  66.2  10.2  -6.8   2.6  -0.9
14.1  10.2  43.4  -4.4   3.3  -3.1
 3.9  -6.8  -4.4  20.9  -1.6   2.1
 1.2   2.6   3.3  -1.6  21.9   0.4
 3.5  -0.9  -3.1   2.1   0.4  18.9
```

The response to a stress is d = e C⁻¹, in pC/N:

```
 -3.45    5.72   -1.10    4.13   -8.67    3.43
 -0.19    0.67    3.62   -2.76    0.96    4.71
  1.15    1.92  -12.56   -3.81   -7.54   -2.77
```

Over all directions, the largest longitudinal coefficient, the charge on two faces for a force across them, is 14.0 ± 0.3 pC/N, along (-0.31, 0.01, -0.95). Worked out again, it changes by 0.27 with every frequency raised by 0.23%, as the tests moved the first frozen mode, with its noise added in quadrature. The strained cells' mesh, cutoff and step weren't tested, and aren't in these error bars. In Kelvin's form, which doubles the shear constants, the lowest eigenvalue of the elastic constants is 30.3 GPa.

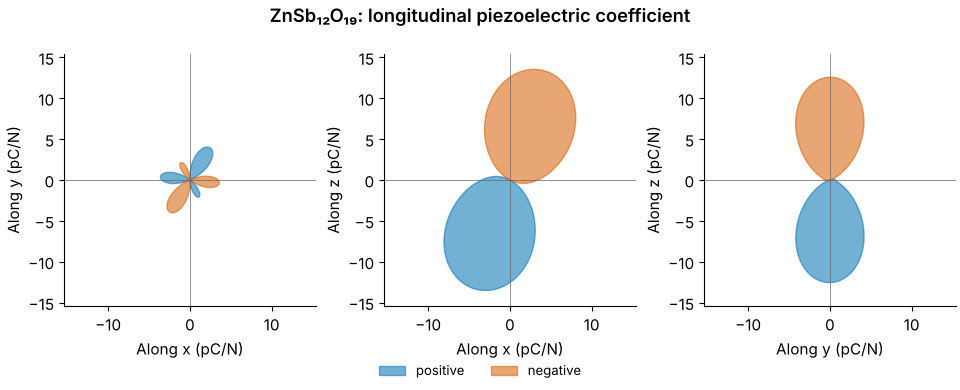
The longitudinal piezoelectric coefficient of polymorph S1 of ZnSb12O19 in the three Cartesian planes. The distance from the centre is its size along that direction, and the colour its sign. A plane that looks empty has almost none.

## Polarisation

The point group 1 is polar. A polarisation has a meaning only against a non-polar reference, and the nearest centrosymmetric arrangement that was found in this cell needs an atom to move by 1.50 Å, so none is given.

## Second harmonics

Third-order perturbation theory in r²SCAN gives the electrons' static second-order susceptibility, half of which is the second-harmonic tensor. In pm/V, with the harmonic's polarisation as rows and the pump's pairs xx, yy, zz, yz, xz and xy as columns, it returned the susceptibility:

```
 1.0186  -0.4335   0.5958  -1.1339  -1.9716   0.5494
 0.5494   3.1951  -0.4950   0.7477  -1.1339  -0.4335
-1.9716   0.7477   6.8950  -0.4950   0.5958  -1.1339
```

Halved and averaged over the symmetry, that is:

```
 0.509  -0.217   0.298  -0.567  -0.986   0.275
 0.275   1.598  -0.247   0.374  -0.567  -0.217
-0.986   0.374   3.448  -0.247   0.298  -0.567
```

The largest static second-harmonic coefficient is d₃₃ = 3.4475 ± 0.0004 pm/V, and the root mean square for a powder is 1.78. That error bar is the program's own estimate, and leaves out the cutoff and the relaxation's tolerance, which can matter more. These are the limits at long wavelength. The indices' dispersion, which decides whether the phases can be matched, isn't included.

The error bars are numerical, and rounded up. They leave out the functional's own error, which is usually the larger, and all effects of temperature.

These are this log's own runs. The modes and the unstrained crystal's tensors are from those of the earlier logs, whose wall times name their builds.

```
Our DFT code, r²SCAN+rVV10, the stress and forces of a strained cell: 64 atoms (P1 at rest), 3×3×3 k-points, 500 eV, 47 s (median of 12 runs) on one NVIDIA H100 GPU
```

## Limits

All values are at 0 K, for a single domain.
